# Band edges against the vacuum: Rb9Ca5Sn4H27, polymorph S10

The nominal charges in Rb9Ca5Sn4H27 are Rb +1, Ca +2, Sn +2 and H -1.

## Set-up

The slabs are cut from polymorph S10, as DFT relaxed it. The slabs are those of the surface energies, with the same indices.

A crystal's levels have no zero of their own, so a slab ties them to the vacuum. A thin slab's own levels are moved by its faces and by confinement, so the crystal's edges are carried into it instead, by the potential at the cores of the atoms in its middle. The ionisation energy runs from the valence top to the vacuum, and the electron affinity from the conduction bottom. Both depend on the face, through its dipole.

## The crystal

In r²SCAN+rVV10 on a 4×3×2 mesh, VASP printed the potential at each atom's core, and the levels at the k-points of the two edges:

```
 average (electrostatic) potential at core
       1 -36.5732       2 -34.3828       3 -31.8913       4 -34.2908       5 -34.1317
       6 -36.1131       7 -34.2739       8 -34.1270       9 -31.0689      10 -32.8178
      11 -31.8743      12 -34.2809      13 -32.2059      14 -36.5653      15 -32.6657
      16 -32.2168      17 -32.0129      18 -31.8097      19 -36.1675      20 -32.6309
      21 -32.5046      22 -33.9298      23 -31.9944      24 -32.3395      25 -32.2155
      26 -32.6523      27 -34.1601      28-102.1437      29-101.7584      30-101.7017
      31-102.1525      32-102.0850      33 -60.3814      34 -60.4564      35 -60.1665
      36 -60.4081      37 -60.2420      38 -60.3295      39 -60.7766      40 -60.5105
      41 -60.3508      42 -83.9249      43 -84.0342      44 -83.9294      45 -83.8701

 k-point     1 :       0.0000    0.0000    0.0000
  band No.  band energies     occupation 
    105       0.2047      2.00000
    106       0.7432      2.00000
    107       1.2160      2.00000
    108       3.1638      0.00000
    109       3.5252      0.00000
    110       3.6650      0.00000

 k-point     8 :       0.0000    0.0000    0.5000
  band No.  band energies     occupation 
    105       0.1983      2.00000
    106       0.7453      2.00000
    107       1.2118      2.00000
    108       3.1404      0.00000
    109       3.5616      0.00000
    110       3.6776      0.00000
```

The highest filled level is 1.216 eV and the lowest empty one 3.140, on the crystal's own zero. The band structure of this state, which has more k-points and is given with its DFT results, found its top 0.000 eV above the mesh's, so at 1.216 eV, and a gap of 1.924.

## The (001) face

The slab has 45 atoms in 1 repeat of the crystal, and as cut is 16.5 Å thick. No thicker one was run in DFT.

This is VASP's electrostatic energy of an electron, averaged over planes, on the slab's own zero. Each pair is a height above the slab's middle in Å and the energy in eV.

```
−15.70 2.387; −15.20 2.388; −14.70 2.388; −14.20 2.388; −13.70 2.389; −13.20 2.389; −12.70 2.390; −12.20 2.391; −11.70 2.391; −11.20 2.391; −10.70 2.389; −10.20 2.378; −9.70 2.338; −9.20 2.157; −8.70 1.310; −8.20 −0.113; −7.70 −1.579; −7.20 −3.728; −6.70 −3.375; −6.20 −0.233; −5.70 0.402; −5.20 −0.072; −4.70 −0.457; −4.20 −0.474; −3.70 −1.204; −3.20 −2.945; −2.70 −1.839; −2.20 0.253; −1.70 −0.625; −1.20 −4.203; −0.70 −4.174; −0.20 −2.431; 0.30 −4.820; 0.80 −6.344; 1.30 −3.416; 1.80 −0.307; 2.30 −1.464; 2.80 −2.696; 3.30 −1.930; 3.80 −0.425; 4.30 −1.286; 4.80 −2.896; 5.30 −2.702; 5.80 −0.804; 6.30 −2.024; 6.80 −3.399; 7.30 −2.789; 7.80 −1.367; 8.30 −0.200; 8.80 1.155; 9.30 1.847; 9.80 1.987; 10.30 2.019; 10.80 2.029; 11.30 2.032; 11.80 2.034; 12.30 2.035; 12.80 2.035; 13.30 2.035; 13.80 2.035; 14.30 2.035; 14.80 2.035; 15.30 2.035; 15.80 2.035
```

The vacuum level, read 1.5 Å from the cell's edge, is 2.388 eV below the slab and 2.035 above it. It changes by 0.000 eV over the next 0.7 Å inward.

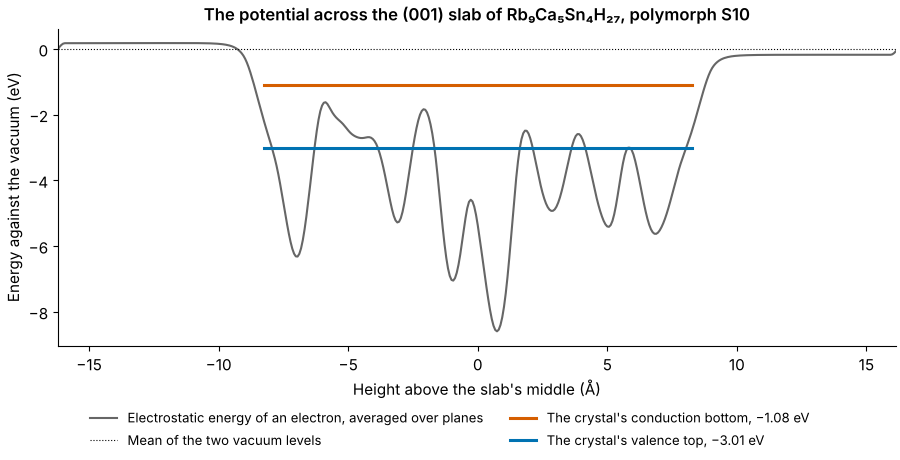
The potential across the (001) slab in r²SCAN+rVV10, with the crystal's band edges placed on it. The step at the cell's edge is the dipole correction.

VASP printed the potential at each atom's core, and the levels at the k-points of the slab's highest filled one and its lowest empty one:

```
 average (electrostatic) potential at core
       1 -36.1199       2 -35.7196       3 -35.6934       4 -38.1192       5 -38.5629
       6 -38.0620       7 -38.5819       8 -35.9284       9 -33.7760      10 -33.7159
      11 -34.2056      12 -34.3153      13 -34.6453      14 -34.1883      15 -34.6409
      16 -34.8211      17 -34.6851      18 -34.5323      19 -34.0534      20 -34.1111
      21 -34.2642      22 -33.9355      23 -36.1660      24 -36.2414      25 -36.2170
      26 -33.2591      27 -36.3313      28-104.1046      29-104.0806      30-104.1744
      31-103.7857      32-103.7352      33 -63.1072      34 -62.1711      35 -62.2979
      36 -62.3547      37 -62.5203      38 -62.3361      39 -62.3026      40 -62.6433
      41 -62.9990      42 -85.5322      43 -85.7572      44 -86.0693      45 -85.9966

 k-point     4 :       0.3333    0.5000    0.0000
  band No.  band energies     occupation 
    105      -1.7817      2.00000
    106      -1.1901      2.00000
    107      -1.0030      2.00000
    108       1.3941      0.00000
    109       1.4833      0.00000
    110       1.6796      0.00000

 k-point     3 :       0.0000    0.5000    0.0000
  band No.  band energies     occupation 
    105      -1.8048      2.00000
    106      -1.2534      2.00000
    107      -1.0269      2.00000
    108       1.1425      0.00000
    109       1.5691      0.00000
    110       1.6297      0.00000
```

The potential at each atom's core, in eV, is compared with that at the same site of the crystal. The atoms marked as inner give the shift between the two zeros, and the others show how far the face's influence reaches.

| Atom | Height (Å) | In the slab | In the crystal | Shift | Inner |
| --- | --- | --- | --- | --- | --- |
| Rb 33 | −8.03 | −63.107 | −60.777 | −2.331 |  |
| H 1 | −6.96 | −36.120 | −34.274 | −1.846 |  |
| Sn 43 | −6.95 | −85.757 | −83.929 | −1.828 |  |
| Sn 42 | −6.89 | −85.532 | −83.870 | −1.662 |  |
| H 4 | −5.72 | −38.119 | −36.167 | −1.952 |  |
| H 3 | −5.61 | −35.693 | −34.160 | −1.533 |  |
| H 2 | −5.58 | −35.720 | −34.132 | −1.588 |  |
| H 6 | −5.50 | −38.062 | −36.113 | −1.949 |  |
| H 5 | −5.43 | −38.563 | −36.565 | −1.998 |  |
| H 8 | −5.14 | −35.928 | −33.930 | −1.999 |  |
| H 7 | −5.00 | −38.582 | −36.573 | −2.009 |  |
| Rb 34 | −4.58 | −62.171 | −60.351 | −1.820 |  |
| Rb 35 | −3.22 | −62.298 | −60.511 | −1.787 |  |
| H 9 | −3.04 | −33.776 | −31.810 | −1.966 | yes |
| H 10 | −3.01 | −33.716 | −31.891 | −1.825 | yes |
| Rb 36 | −2.94 | −62.355 | −60.381 | −1.973 | yes |
| H 11 | −1.70 | −34.206 | −32.215 | −1.990 | yes |
| H 12 | −1.41 | −34.315 | −32.340 | −1.976 | yes |
| Ca 28 | −1.04 | −104.105 | −102.144 | −1.961 | yes |
| Ca 29 | −0.99 | −104.081 | −102.085 | −1.996 | yes |
| H 13 | −0.56 | −34.645 | −32.652 | −1.993 | yes |
| H 14 | −0.54 | −34.188 | −32.206 | −1.982 | yes |
| H 15 | −0.44 | −34.641 | −32.631 | −2.010 | yes |
| H 16 | 0.24 | −34.821 | −32.818 | −2.003 | yes |
| Ca 30 | 0.27 | −104.174 | −102.153 | −2.022 | yes |
| H 17 | 0.34 | −34.685 | −32.666 | −2.019 | yes |
| H 18 | 0.65 | −34.532 | −32.505 | −2.028 | yes |
| Ca 31 | 0.86 | −103.786 | −101.758 | −2.027 | yes |
| Ca 32 | 1.04 | −103.735 | −101.702 | −2.034 | yes |
| H 19 | 1.98 | −34.053 | −31.994 | −2.059 | yes |
| H 20 | 2.17 | −34.111 | −32.013 | −2.098 | yes |
| H 21 | 2.36 | −34.264 | −32.217 | −2.047 | yes |
| H 22 | 2.53 | −33.935 | −31.874 | −2.061 | yes |
| Rb 37 | 2.86 | −62.520 | −60.408 | −2.112 | yes |
| Rb 38 | 2.97 | −62.336 | −60.242 | −2.094 | yes |
| Rb 39 | 4.71 | −62.303 | −60.166 | −2.136 |  |
| Rb 40 | 5.05 | −62.643 | −60.456 | −2.187 |  |
| H 23 | 5.12 | −36.166 | −34.281 | −1.885 |  |
| H 25 | 5.22 | −36.217 | −34.291 | −1.926 |  |
| H 24 | 5.33 | −36.241 | −34.127 | −2.114 |  |
| H 26 | 5.39 | −33.259 | −31.069 | −2.190 |  |
| Sn 44 | 6.49 | −86.069 | −84.034 | −2.035 |  |
| Sn 45 | 7.06 | −85.997 | −83.925 | −2.072 |  |
| H 27 | 7.31 | −36.331 | −34.383 | −1.948 |  |
| Rb 41 | 8.05 | −62.999 | −60.330 | −2.669 |  |

The 22 inner atoms' mean shift is −2.013 eV, with a scatter of 0.029 about a slope that, if it went on, would drop 0.23 eV from the middle to a side.

So the crystal's valence top lies at 1.216 + (−2.013) = −0.797 eV on the slab's zero. The ionisation energy is 2.212 − (−0.797) = 3.008 eV, as the mean of 3.18 below and 2.83 above. The electron affinity is that less the gap, 3.008 − 1.924 = 1.084 eV.

To test the mesh, the slab's starting geometry is run on 3×2×1 and on 4×3×1. The cores' potentials and the planar averages, on each in turn:

```
 average (electrostatic) potential at core
       1 -36.0657       2 -35.8449       3 -35.7325       4 -38.0776       5 -38.5124
       6 -38.0280       7 -38.5513       8 -35.9266       9 -33.8621      10 -33.7356
      11 -34.2594      12 -34.3511      13 -34.7143      14 -34.2880      15 -34.7125
      16 -34.8970      17 -34.7685      18 -34.5942      19 -34.1128      20 -34.1978
      21 -34.3396      22 -34.0153      23 -36.1167      24 -36.2326      25 -36.1506
      26 -33.2296      27 -36.2872      28-104.1588      29-104.1502      30-104.2385
      31-103.8660      32-103.8180      33 -63.1387      34 -62.1195      35 -62.3253
      36 -62.4389      37 -62.5784      38 -62.4210      39 -62.3215      40 -62.6258
      41 -62.9037      42 -85.4879      43 -85.6941      44 -86.0163      45 -85.9445

−14.70 2.322; −13.20 2.320; −11.70 2.317; −10.20 2.299; −8.70 1.108; −7.20 −3.212; −5.70 0.527; −4.20 −0.494; −2.70 −2.034; −1.20 −4.284; 0.30 −4.893; 1.80 −0.380; 3.30 −2.023; 4.80 −3.026; 6.30 −1.726; 7.80 −1.457; 9.30 1.934; 10.80 2.112; 12.30 2.116; 13.80 2.118; 15.30 2.120

 average (electrostatic) potential at core
       1 -36.0673       2 -35.8445       3 -35.7321       4 -38.0791       5 -38.5144
       6 -38.0293       7 -38.5527       8 -35.9256       9 -33.8650      10 -33.7390
      11 -34.2649      12 -34.3568      13 -34.7200      14 -34.2935      15 -34.7181
      16 -34.9026      17 -34.7741      18 -34.5999      19 -34.1181      20 -34.2031
      21 -34.3451      22 -34.0205      23 -36.1203      24 -36.2356      25 -36.1545
      26 -33.2338      27 -36.2915      28-104.1644      29-104.1557      30-104.2443
      31-103.8718      32-103.8238      33 -63.1369      34 -62.1214      35 -62.3297
      36 -62.4437      37 -62.5834      38 -62.4259      39 -62.3255      40 -62.6296
      41 -62.9039      42 -85.4874      43 -85.6944      44 -86.0204      45 -85.9489

−14.70 2.322; −13.20 2.323; −11.70 2.322; −10.20 2.305; −8.70 1.111; −7.20 −3.211; −5.70 0.527; −4.20 −0.496; −2.70 −2.038; −1.20 −4.289; 0.30 −4.898; 1.80 −0.386; 3.30 −2.028; 4.80 −3.030; 6.30 −1.729; 7.80 −1.459; 9.30 1.936; 10.80 2.118; 12.30 2.121; 13.80 2.121; 15.30 2.121
```

The vacuum level less the inner cores' mean is 2.221 − (−54.024) = 56.245 eV on the first, and 2.221 − (−54.029) = 56.250 on the second.

At each point of the relaxation the driver returned the mean vacuum level and the held cores' mean potential, in eV.

| Point | Vacuum | Cores | Difference |
| --- | --- | --- | --- |
| 1 | 2.221 | −54.024 | 56.245 |
| 2 | 2.211 | −53.954 | 56.165 |

For both energies the error in eV is 0.029 for the inner cores' scatter, 0.229 for the field inside, 0.080 for the last step of the relaxation and 0.005 for the mesh, which combine as √(0.029² + 0.229² + 0.080² + 0.005²) = 0.244. The slab's highest filled level lies 0.21 eV below the crystal's valence top. Within the atoms' spheres it is 86% Sn p, 3% Sn s and 2% Rb d, with 97% on the 24% of the atoms that lie within 2.5 Å of the outermost. The slab's lowest empty level lies 0.02 eV above the crystal's conduction bottom. Within the atoms' spheres it is 24% Rb s, 23% Sn p and 19% Sn s, with 71% on the 24% of the atoms that lie within 2.5 Å of the outermost.

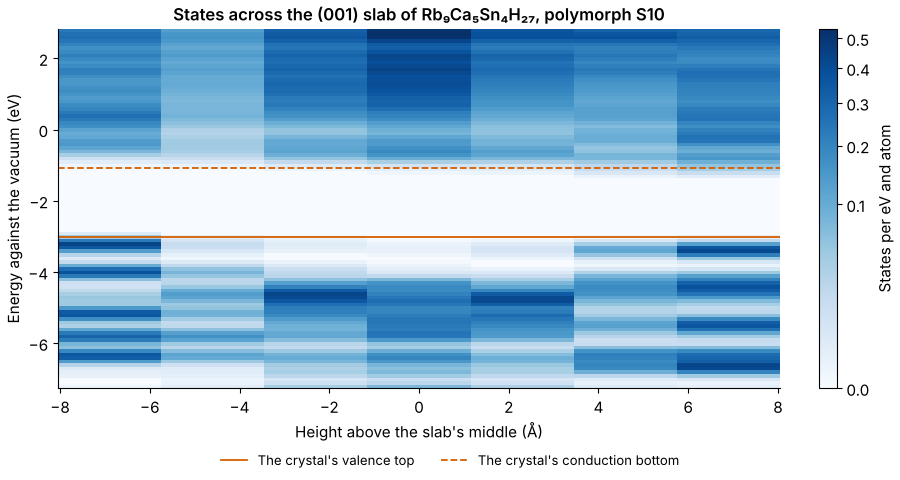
The density of states in slices across the (001) slab in r²SCAN+rVV10, counting only what lies within the atoms' spheres, with each atom shared between its two nearest slices. It comes from a 3×2×1 mesh with each level broadened by a Gaussian of 0.1 eV, so edges are blurred and a wide band can show false dips. The colour scale is stretched at its low end, so that faint states show.

These are the states per eV and atom near the edges, by slices of height in Å. Energies are in eV from the crystal's valence top.

| Energy | −8.0 to −5.7 | −5.7 to −3.4 | −3.4 to −1.1 | −1.1 to 1.1 | 1.1 to 3.4 | 3.4 to 5.7 | 5.7 to 8.0 |
| --- | --- | --- | --- | --- | --- | --- | --- |
| −2.41 | 0.047 | 0.018 | 0.108 | 0.245 | 0.214 | 0.117 | 0.331 |
| −2.21 | 0.358 | 0.086 | 0.187 | 0.224 | 0.275 | 0.045 | 0.063 |
| −2.01 | 0.144 | 0.056 | 0.219 | 0.198 | 0.213 | 0.030 | 0.020 |
| −1.81 | 0.046 | 0.077 | 0.354 | 0.270 | 0.416 | 0.082 | 0.072 |
| −1.61 | 0.037 | 0.135 | 0.429 | 0.208 | 0.340 | 0.162 | 0.254 |
| −1.41 | 0.009 | 0.049 | 0.210 | 0.186 | 0.110 | 0.183 | 0.381 |
| −1.21 | 0.064 | 0.023 | 0.060 | 0.076 | 0.038 | 0.121 | 0.208 |
| −1.01 | 0.378 | 0.080 | 0.020 | 0.005 | 0.004 | 0.031 | 0.047 |
| −0.81 | 0.098 | 0.020 | 0.004 | 0.000 | 0.000 | 0.000 | 0.001 |
| −0.61 | 0.004 | 0.000 | 0.000 | 0.000 | 0.000 | 0.011 | 0.052 |
| −0.41 | 0.134 | 0.005 | 0.001 | 0.001 | 0.007 | 0.113 | 0.421 |
| −0.21 | 0.441 | 0.015 | 0.003 | 0.001 | 0.003 | 0.039 | 0.129 |
| −0.01 | 0.046 | 0.002 | 0.000 | 0.000 | 0.000 | 0.000 | 0.001 |
| 0.19 | 0.000 | 0.000 | 0.000 | 0.000 | 0.000 | 0.000 | 0.000 |
| 0.39 | 0.000 | 0.000 | 0.000 | 0.000 | 0.000 | 0.000 | 0.000 |
| 0.59 | 0.000 | 0.000 | 0.000 | 0.000 | 0.000 | 0.000 | 0.000 |
| 0.79 | 0.000 | 0.000 | 0.000 | 0.000 | 0.000 | 0.000 | 0.000 |
| 0.99 | 0.000 | 0.000 | 0.000 | 0.000 | 0.000 | 0.000 | 0.000 |
| 1.19 | 0.000 | 0.000 | 0.000 | 0.000 | 0.000 | 0.000 | 0.000 |
| 1.39 | 0.000 | 0.000 | 0.000 | 0.000 | 0.000 | 0.000 | 0.000 |
| 1.59 | 0.000 | 0.000 | 0.000 | 0.000 | 0.000 | 0.000 | 0.000 |
| 1.79 | 0.000 | 0.000 | 0.000 | 0.000 | 0.001 | 0.005 | 0.015 |
| 1.99 | 0.000 | 0.001 | 0.003 | 0.007 | 0.008 | 0.021 | 0.054 |
| 2.19 | 0.011 | 0.013 | 0.055 | 0.098 | 0.076 | 0.082 | 0.148 |
| 2.39 | 0.078 | 0.039 | 0.118 | 0.192 | 0.131 | 0.059 | 0.093 |
| 2.59 | 0.145 | 0.046 | 0.103 | 0.139 | 0.084 | 0.070 | 0.169 |
| 2.79 | 0.108 | 0.035 | 0.080 | 0.114 | 0.073 | 0.098 | 0.257 |
| 2.99 | 0.121 | 0.033 | 0.055 | 0.090 | 0.058 | 0.084 | 0.209 |
| 3.19 | 0.194 | 0.061 | 0.095 | 0.136 | 0.075 | 0.087 | 0.202 |
| 3.39 | 0.267 | 0.084 | 0.164 | 0.205 | 0.107 | 0.124 | 0.245 |
| 3.59 | 0.199 | 0.077 | 0.206 | 0.264 | 0.139 | 0.123 | 0.226 |
| 3.79 | 0.148 | 0.075 | 0.225 | 0.309 | 0.160 | 0.109 | 0.175 |
| 3.99 | 0.160 | 0.084 | 0.262 | 0.347 | 0.185 | 0.130 | 0.201 |
| 4.19 | 0.167 | 0.099 | 0.285 | 0.386 | 0.212 | 0.147 | 0.211 |
| 4.39 | 0.150 | 0.100 | 0.279 | 0.394 | 0.231 | 0.170 | 0.238 |

## The hybrid's correction

A semilocal functional usually puts a crystal's filled levels too high and its gap too narrow. The effect of the hybrid HSE06 is found on a thin slab of 45 atoms cut on (001) and relaxed in PET-MAD, and on the crystal. Each is run in both functionals at one geometry, cutoff (500 eV) and mesh, so that those errors cancel. The slab gives the move of the valence top against the vacuum, and the crystal the change of the gap.

The thin slab in r²SCAN+rVV10, with its cycles, its levels at the two edges and its planar average:

```
       N       E                     dE             d eps       ncg     rms          rms(c)
DAV:   1    -0.403222717580E+03   -0.40322E+03   -0.67609E-05   375   0.848E-02    0.212E-02
DAV:   2    -0.403222720252E+03   -0.26726E-05   -0.38397E-05   360   0.321E-02    0.355E-02
DAV:   3    -0.403222724218E+03   -0.39660E-05   -0.36840E-06   270   0.271E-02    0.465E-02
DAV:   4    -0.403222716127E+03    0.80916E-05   -0.24757E-06   240   0.339E-02    0.261E-02
DAV:   5    -0.403222712342E+03    0.37844E-05   -0.35872E-06   270   0.222E-02
   1 F= -.40322271E+03 E0= -.40322271E+03  d E =-.791571E-25

 k-point     1 :       0.0000    0.0000    0.0000
  band No.  band energies     occupation 
    105      -1.6112      2.00000
    106      -1.2002      2.00000
    107      -1.1092      2.00000
    108       1.2973      0.00000
    109       1.4362      0.00000
    110       1.4884      0.00000

−15.70 2.509; −15.20 2.509; −14.70 2.509; −14.20 2.509; −13.70 2.509; −13.20 2.509; −12.70 2.509; −12.20 2.509; −11.70 2.508; −11.20 2.506; −10.70 2.500; −10.20 2.483; −9.70 2.427; −9.20 2.196; −8.70 1.234; −8.20 −0.049; −7.70 −1.181; −7.20 −3.220; −6.70 −3.384; −6.20 −0.517; −5.70 0.407; −5.20 −0.188; −4.70 −0.480; −4.20 −0.591; −3.70 −1.299; −3.20 −3.126; −2.70 −2.152; −2.20 −0.014; −1.70 −0.840; −1.20 −4.407; −0.70 −4.384; −0.20 −2.654; 0.30 −5.055; 0.80 −6.598; 1.30 −3.676; 1.80 −0.543; 2.30 −1.662; 2.80 −2.871; 3.30 −2.104; 3.80 −0.607; 4.30 −1.614; 4.80 −3.112; 5.30 −2.618; 5.80 −0.575; 6.30 −1.870; 6.80 −3.383; 7.30 −2.943; 7.80 −1.500; 8.30 −0.175; 8.80 1.243; 9.30 1.952; 9.80 2.102; 10.30 2.139; 10.80 2.150; 11.30 2.154; 11.80 2.155; 12.30 2.156; 12.80 2.156; 13.30 2.156; 13.80 2.156; 14.30 2.156; 14.80 2.156; 15.30 2.156; 15.80 2.156
```

The crystal in r²SCAN+rVV10:

```
       N       E                     dE             d eps       ncg     rms          rms(c)
DAV:   1    -0.404447297377E+03   -0.40445E+03   -0.50115E+00  1980   0.116E+01    0.982E+00
DAV:   2    -0.404467225488E+03   -0.19928E-01   -0.64777E-01  2250   0.437E+00    0.453E+00
DAV:   3    -0.404458450243E+03    0.87752E-02   -0.11121E-01  2280   0.238E+00    0.115E+00
DAV:   4    -0.404460645802E+03   -0.21956E-02   -0.33946E-02  2340   0.833E-01    0.887E-01
DAV:   5    -0.404459832620E+03    0.81318E-03   -0.92110E-03  2340   0.642E-01    0.805E-01
DAV:   6    -0.404459935394E+03   -0.10277E-03   -0.53921E-03  2370   0.323E-01    0.550E-01
DAV:   7    -0.404459043980E+03    0.89141E-03   -0.29433E-03  2205   0.510E-01    0.225E-01
DAV:   8    -0.404459206904E+03   -0.16292E-03   -0.15599E-03  2220   0.142E-01    0.155E-01
DAV:   9    -0.404459221894E+03   -0.14989E-04   -0.37360E-04  1680   0.922E-02    0.255E-01
DAV:  10    -0.404459231599E+03   -0.97053E-05   -0.11763E-04  1650   0.651E-02
   1 F= -.40445923E+03 E0= -.40445923E+03  d E =-.217270E-18

 k-point     1 :       0.0000    0.0000    0.0000
  band No.  band energies     occupation 
    105       0.2036      2.00000
    106       0.7389      2.00000
    107       1.2146      2.00000
    108       3.1605      0.00000
    109       3.5267      0.00000
    110       3.6686      0.00000
```

The thin slab in HSE06, with its cycles, its levels at the two edges and its planar average:

```
       N       E                     dE             d eps       ncg     rms          rms(c)
DAV:   1    -0.202606105027E+03   -0.20261E+03   -0.55182E-03   600   0.819E-01    0.819E-02
DAV:   2    -0.202606083118E+03    0.21909E-04   -0.11988E-03   540   0.187E-01    0.764E-02
DAV:   3    -0.202605805504E+03    0.27761E-03   -0.17685E-04   600   0.164E-01    0.496E-02
DAV:   4    -0.202605591591E+03    0.21391E-03   -0.34986E-04   540   0.160E-01    0.176E-02
DAV:   5    -0.202605575981E+03    0.15610E-04   -0.15496E-04   600   0.373E-02    0.101E-02
DAV:   6    -0.202605566853E+03    0.91282E-05   -0.27711E-05   420   0.157E-02    0.814E-03
DAV:   7    -0.202605550995E+03    0.15859E-04   -0.12440E-05   420   0.333E-02    0.720E-03
DAV:   8    -0.202605541367E+03    0.96277E-05   -0.88675E-06   420   0.171E-02    0.335E-03
DAV:   9    -0.202605538177E+03    0.31905E-05   -0.95485E-06   420   0.131E-02
   1 F= -.20260554E+03 E0= -.20260554E+03  d E =-.525533E-26

 k-point     1 :       0.0000    0.0000    0.0000
  band No.  band energies     occupation 
    105      -1.9504      2.00000
    106      -1.4966      2.00000
    107      -1.4009      2.00000
    108       1.3380      0.00000
    109       1.6569      0.00000
    110       1.7405      0.00000

−15.70 2.509; −15.20 2.509; −14.70 2.509; −14.20 2.509; −13.70 2.509; −13.20 2.509; −12.70 2.509; −12.20 2.508; −11.70 2.508; −11.20 2.506; −10.70 2.500; −10.20 2.483; −9.70 2.427; −9.20 2.195; −8.70 1.232; −8.20 −0.050; −7.70 −1.189; −7.20 −3.237; −6.70 −3.409; −6.20 −0.544; −5.70 0.380; −5.20 −0.218; −4.70 −0.513; −4.20 −0.629; −3.70 −1.332; −3.20 −3.145; −2.70 −2.167; −2.20 −0.027; −1.70 −0.853; −1.20 −4.411; −0.70 −4.381; −0.20 −2.646; 0.30 −5.045; 0.80 −6.585; 1.30 −3.662; 1.80 −0.532; 2.30 −1.654; 2.80 −2.859; 3.30 −2.106; 3.80 −0.618; 4.30 −1.621; 4.80 −3.102; 5.30 −2.611; 5.80 −0.570; 6.30 −1.869; 6.80 −3.382; 7.30 −2.939; 7.80 −1.488; 8.30 −0.161; 8.80 1.255; 9.30 1.964; 9.80 2.114; 10.30 2.152; 10.80 2.163; 11.30 2.167; 11.80 2.168; 12.30 2.169; 12.80 2.169; 13.30 2.169; 13.80 2.169; 14.30 2.169; 14.80 2.169; 15.30 2.169; 15.80 2.169
```

The crystal in HSE06:

```
       N       E                     dE             d eps       ncg     rms          rms(c)
DAV:   1    -0.202022459510E+03   -0.20202E+03   -0.32325E+00  2244   0.162E+01    0.425E+00
DAV:   2    -0.202087371379E+03   -0.64912E-01   -0.53553E-01  2436   0.330E+00    0.391E+00
DAV:   3    -0.202046282584E+03    0.41089E-01   -0.65659E-02  2388   0.312E+00    0.189E+00
DAV:   4    -0.202037299870E+03    0.89827E-02   -0.42467E-02  2400   0.152E+00    0.716E-01
DAV:   5    -0.202034107207E+03    0.31927E-02   -0.15698E-02  2424   0.101E+00    0.301E-01
DAV:   6    -0.202032074150E+03    0.20331E-02   -0.43509E-03  2424   0.628E-01    0.266E-01
DAV:   7    -0.202031882487E+03    0.19166E-03   -0.29022E-03  2364   0.368E-01    0.209E-01
DAV:   8    -0.202031653350E+03    0.22914E-03   -0.36163E-04  2460   0.128E-01    0.210E-01
DAV:   9    -0.202031775005E+03   -0.12166E-03   -0.22229E-04  2280   0.121E-01    0.213E-01
DAV:  10    -0.202031791703E+03   -0.16697E-04   -0.87811E-05  1920   0.588E-02    0.340E-01
DAV:  11    -0.202031053664E+03    0.73804E-03   -0.47142E-04  2232   0.267E-01    0.524E-02
DAV:  12    -0.202031108817E+03   -0.55152E-04   -0.38411E-04  2388   0.821E-02    0.753E-02
DAV:  13    -0.202031118111E+03   -0.92938E-05   -0.34817E-05  1812   0.386E-02    0.108E-01
DAV:  14    -0.202031117734E+03    0.37641E-06   -0.80253E-06  1380   0.273E-02
   1 F= -.20203112E+03 E0= -.20203112E+03  d E =-.106043E-25

 k-point     1 :       0.0000    0.0000    0.0000
  band No.  band energies     occupation 
    105      -0.0448      2.00000
    106       0.5433      2.00000
    107       1.0165      2.00000
    108       3.3635      0.00000
    109       3.8166      0.00000
    110       3.9848      0.00000
```

| eV | r²SCAN+rVV10 | HSE06 |
| --- | --- | --- |
| Slab (1×1×1): vacuum level | 2.333 | 2.339 |
| Slab: highest filled level | −1.109 | −1.401 |
| Slab: their difference | 3.442 | 3.740 |
| Crystal (3×2×1): highest filled level | 1.215 | 1.016 |
| Crystal: lowest empty level | 3.160 | 3.364 |
| Crystal: gap on that mesh | 1.945 | 2.348 |

HSE06 changes the ionisation energy by 3.740 − 3.442 = +0.298 eV, and the gap by +0.403 eV, to 2.33. The electron affinity therefore changes by −0.105 eV. These changes are applied to every face, which assumes that the thin slab's levels respond as the crystal's do. As a test, the thin slab's own gap goes from 2.406 to 2.739 eV, a change that differs from the crystal's by 0.070 eV. That is taken as the error of the shift, though it tests the gap and not the valence top alone.

## The alignment

| Face | Ionisation energy, r²SCAN+rVV10 (eV) | Electron affinity (eV) | Ionisation energy, shifted by HSE06 (eV) | Electron affinity (eV) |
| --- | --- | --- | --- | --- |
| (001) | 3.01 | 1.08 | 3.31 | 0.98 |

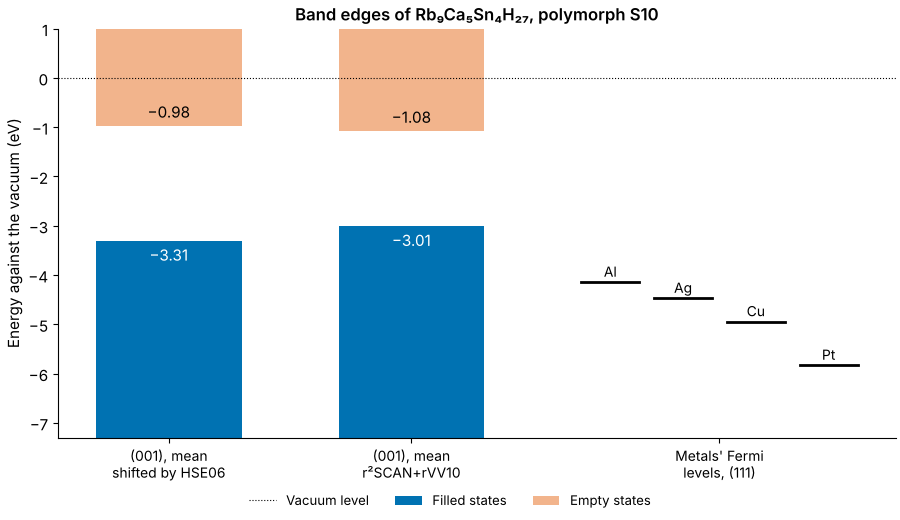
The band edges against the vacuum, face by face, beside the Fermi levels of metals as calculated in r²SCAN+rVV10. A mean is that of a slab's two unlike sides.

In r²SCAN+rVV10 the (001) slab has no state as much as 0.15 eV inside the crystal's gap, on its k-mesh.

By the Schottky–Mott rule a metal of work function Φ has a barrier of Φ less the affinity for electrons, and of the ionisation energy less Φ for holes. A negative barrier means that carriers spill in. Real interfaces have states of their own, which draw the barriers toward a common value. The metals' work functions come from (111) slabs, calculated in r²SCAN+rVV10 by the same method. For each, the Fermi level and the planar average were:

```
Al, 9 layers, 20×20×1 mesh

 E-fermi :   4.0038     XC(G=0):  -7.6679     alpha+bet : -9.9940

−14.64 8.146; −13.14 8.146; −11.64 8.032; −10.14 3.371; −8.64 −3.695; −7.14 −11.490; −5.64 3.044; −4.14 −6.661; −2.64 −9.401; −1.14 3.188; 0.36 −9.142; 1.86 −6.858; 3.36 3.047; 4.86 −11.383; 6.36 −4.547; 7.86 2.814; 9.36 −13.411; 10.86 7.278; 12.36 8.130; 13.86 8.147; 15.36 8.145
```

So Al has 8.146 − (4.004) = 4.14 eV.

```
Ag, 9 layers, 20×20×1 mesh

 E-fermi :   3.0705     XC(G=0):  -8.9833     alpha+bet : -6.3007

−15.12 7.538; −13.62 7.537; −12.12 7.489; −10.62 5.384; −9.12 −10.134; −7.62 −4.396; −6.12 2.654; −4.62 −13.264; −3.12 0.235; −1.62 −0.237; −0.12 −13.071; 1.38 2.918; 2.88 −5.026; 4.38 −9.917; 5.88 3.656; 7.38 −9.875; 8.88 −4.741; 10.38 3.585; 11.88 7.450; 13.38 7.536; 14.88 7.538
```

So Ag has 7.538 − (3.070) = 4.47 eV.

```
Cu, 10 layers, 22×22×1 mesh

 E-fermi :   1.7365     XC(G=0):  -9.4817     alpha+bet : -7.3724

−14.81 6.679; −13.31 6.674; −11.81 6.627; −10.31 4.255; −8.81 −5.879; −7.31 −8.695; −5.81 −1.137; −4.31 0.255; −2.81 −7.567; −1.31 −7.301; 0.19 0.661; 1.69 −1.623; 3.19 −9.003; 4.69 −5.147; 6.19 1.355; 7.69 −3.765; 9.19 −9.046; 10.69 5.743; 12.19 6.656; 13.69 6.675; 15.19 6.680
```

So Cu has 6.679 − (1.736) = 4.94 eV.

```
Pt, 9 layers, 20×20×1 mesh

 E-fermi :   4.3449     XC(G=0): -10.1580     alpha+bet : -9.2344

−14.69 10.172; −13.19 10.170; −11.69 10.127; −10.19 6.765; −8.69 −10.223; −7.19 −10.721; −5.69 3.965; −4.19 −12.144; −2.69 −10.215; −1.19 3.995; 0.31 −12.902; 1.81 −9.117; 3.31 3.831; 4.81 −13.684; 6.31 −8.427; 7.81 4.113; 9.31 −14.334; 10.81 9.616; 12.31 10.164; 13.81 10.171; 15.31 10.172
```

So Pt has 10.172 − (4.345) = 5.83 eV.

The barriers are those on (001), as the mean of its two sides, in the HSE06-shifted levels, whose ionisation energy is 3.31 eV and affinity 0.98 eV.

| Metal | Φ on (111) (eV) | Barrier for electrons (eV) | Barrier for holes (eV) |
| --- | --- | --- | --- |
| Al | 4.14 | 3.16 | −0.84 |
| Ag | 4.47 | 3.49 | −1.16 |
| Cu | 4.94 | 3.96 | −1.64 |
| Pt | 5.83 | 4.85 | −2.52 |

## Wall times

VASP, r²SCAN+rVV10: the crystal of 45 atoms on a 4×3×2 mesh took 8 minutes on a machine with 60 CPU cores. VASP, HSE06 and r²SCAN+rVV10 together: the crystal of 45 atoms on a 3×2×1 mesh took 11 minutes on a machine with 60 CPU cores. VASP, HSE06 and r²SCAN+rVV10 together: the thin slab of 45 atoms on a 1×1×1 mesh took 27 minutes on a machine with 60 CPU cores.

## Result

On (001), the lowest of the faces that give band edges in DFT, the ionisation energy is 3.31 ± 0.25 eV and the electron affinity 0.98 ± 0.25 eV in the HSE06-shifted levels, with a gap of 2.33 eV. These are the means of its two unlike sides. The error in eV is 0.029 for the inner cores' scatter, 0.229 for the field inside, 0.080 for the last step of the relaxation, 0.005 for the mesh and 0.070 for the hybrid's shift, which combine as √(0.029² + 0.229² + 0.080² + 0.005² + 0.070²) = 0.254, and leaves out the functional's own. In r²SCAN+rVV10 they are 3.01 and 1.08 eV, which shows how much the functional matters.

By the Schottky–Mott rule, which ignores the interface's own states, the barrier for electrons from Al is 3.16 eV, and that for holes from Pt is none. Water's redox levels weren't simulated, so nothing is claimed about splitting it.

## Limits

The faces are clean and in vacuum. Water, adsorbates or another termination add dipoles, which would move these levels. Spin–orbit coupling is left out, and would move an edge that lies on a heavy element.
